# Permittivity and Born charges: Tl2GaRhF6, polymorph S1

The nominal charges in Tl2GaRhF6 are Tl +1, Ga +1, Rh +3 and F -1.

## The electrons' response

A steady field polarises the electrons while the nuclei stay where they are. Density-functional perturbation theory gives that response, local fields included, here in r²SCAN in our DFT code, starting from a mesh of 5×3×3 k-points. The cell is the one that was relaxed for the vibrations, in r²SCAN+rVV10, and the axes are its Cartesian ones. The gap in this run is 0.98 eV.

It returned the following, as our script lays it out, with the sites numbered from 0 in the order F1, F2, F3, F4, F5, F6, F7, F8, F9, F10, F11, F12, F13, F14, F15, F16, F17, F18, F19, F20, F21, F22, F23, F24, Ga1, Ga2, Ga3, Ga4, Rh1, Rh2, Rh3, Rh4, Tl1, Tl2, Tl3, Tl4, Tl5, Tl6, Tl7, Tl8.

```
  ε∞ (high-frequency dielectric tensor):
        5.706940     0.194035    -0.035953
        0.194035     3.614110    -0.243887
       -0.035953    -0.243887     3.542077
  Born effective charges Z* (e; rows j = field, columns β = displacement):
    site 0:
         -0.937612     0.648715     0.091608
          0.451901    -1.150295    -0.340893
          0.050729    -0.613438    -1.431688
    site 1:
         -0.937612     0.648715     0.091608
          0.451901    -1.150295    -0.340893
          0.050729    -0.613438    -1.431688
    site 2:
         -2.149934    -1.002293     0.935790
         -0.337365    -1.360824     0.452023
          0.369991     0.432583    -1.543684
    site 3:
         -2.149934    -1.002293     0.935790
         -0.337365    -1.360824     0.452023
          0.369991     0.432583    -1.543684
    site 4:
         -1.053634    -0.215548    -0.347114
         -0.193038    -1.137600    -0.581050
         -0.056141    -0.301036    -1.425113
    site 5:
         -1.053634    -0.215548    -0.347114
         -0.193038    -1.137600    -0.581050
         -0.056141    -0.301036    -1.425113
    site 6:
         -1.340338    -0.137598     0.020936
         -0.032550    -1.111466    -0.191700
         -0.026379    -0.246709    -1.531219
    site 7:
         -1.340338    -0.137598     0.020936
         -0.032550    -1.111466    -0.191700
         -0.026379    -0.246709    -1.531219
    site 8:
         -1.240870    -0.363591    -0.053962
         -0.632032    -1.343917    -0.084140
         -0.035994     0.061063    -1.381315
    site 9:
         -1.240870    -0.363591    -0.053962
         -0.632032    -1.343917    -0.084140
         -0.035994     0.061063    -1.381315
    site 10:
         -1.331570     0.403671    -0.290124
         -0.104269    -1.680569     0.370376
          0.033942     0.373073    -1.445714
    site 11:
         -1.331570     0.403671    -0.290124
         -0.104269    -1.680569     0.370376
          0.033942     0.373073    -1.445714
    site 12:
         -0.611178     0.374833     0.129064
          0.138527    -1.107557    -0.236073
          0.107568    -0.623713    -1.681400
    site 13:
         -0.611178     0.374833     0.129064
          0.138527    -1.107557    -0.236073
          0.107568    -0.623713    -1.681400
    site 14:
         -1.491422     0.749907    -0.814130
          0.351785    -2.075585     0.428894
         -0.362876     0.346930    -1.593079
    site 15:
         -1.491422     0.749907    -0.814130
          0.351785    -2.075585     0.428894
         -0.362876     0.346930    -1.593079
    site 16:
         -0.513446    -0.288886    -0.241041
         -0.199189    -1.393293    -0.645475
          0.038996    -0.242818    -1.533849
    site 17:
         -0.513446    -0.288886    -0.241041
         -0.199189    -1.393293    -0.645475
          0.038996    -0.242818    -1.533849
    site 18:
         -1.888339    -0.419201     0.345601
         -0.290036    -1.794811     0.748377
          0.260968     0.642182    -1.391468
    site 19:
         -1.888339    -0.419201     0.345601
         -0.290036    -1.794811     0.748377
          0.260968     0.642182    -1.391468
    site 20:
         -1.300439    -0.143458     0.174192
         -0.211525    -0.849881     0.064351
          0.086597    -0.050785    -1.690904
    site 21:
         -1.300439    -0.143458     0.174192
         -0.211525    -0.849881     0.064351
          0.086597    -0.050785    -1.690904
    site 22:
         -1.816705    -0.015757     0.086526
          0.037148    -1.620755    -0.547817
         -0.085123    -0.494471    -1.239255
    site 23:
         -1.816705    -0.015757     0.086526
          0.037148    -1.620755    -0.547817
         -0.085123    -0.494471    -1.239255
    site 24:
          3.243448    -0.625641     0.176420
          0.237099     3.355784     1.103325
         -0.437885     0.740536     3.300583
    site 25:
          2.197461     0.907811    -0.251862
          0.360041     3.539567    -0.636615
          0.067915    -0.510272     3.565616
    site 26:
          3.239273    -0.436369     0.358177
         -0.058164     2.775437     0.465740
         -0.264654     0.492106     3.370811
    site 27:
          4.012751     0.320181    -0.154061
         -0.095085     3.981840    -0.228979
          0.256601    -0.074564     3.717751
    site 28:
          0.797029     0.657496    -0.648659
          0.651974     1.361508     0.165143
         -0.419409     0.169922     1.547685
    site 29:
          0.797029     0.657496    -0.648659
          0.651974     1.361508     0.165143
         -0.419409     0.169922     1.547685
    site 30:
         -0.075619    -0.764065     0.653202
         -0.015111     1.866108    -0.030164
          0.126246     0.063146     1.797668
    site 31:
         -0.075619    -0.764065     0.653202
         -0.015111     1.866108    -0.030164
          0.126246     0.063146     1.797668
    site 32:
          1.905069    -0.019803    -0.034718
         -0.085411     1.637502     0.074118
         -0.008054    -0.002243     2.017762
    site 33:
          1.905069    -0.019803    -0.034718
         -0.085411     1.637502     0.074118
         -0.008054    -0.002243     2.017762
    site 34:
          1.930668     0.170306    -0.243064
          0.105854     1.890299     0.242520
         -0.175439     0.257324     1.902563
    site 35:
          2.752584     0.037835     0.235425
         -0.034686     1.331645     0.040548
          0.285682     0.096863     1.790060
    site 36:
          2.019289     0.244447    -0.063867
          0.176077     1.713178    -0.280772
         -0.002291    -0.191778     1.855569
    site 37:
          2.019289     0.244447    -0.063867
          0.176077     1.713178    -0.280772
         -0.002291    -0.191778     1.855569
    site 38:
          1.930668     0.170306    -0.243064
          0.105854     1.890299     0.242520
         -0.175439     0.257324     1.902563
    site 39:
          2.752584     0.037835     0.235425
         -0.034686     1.331645     0.040548
          0.285682     0.096863     1.790060
  Z* charge neutrality: 0.04595826 e pre-enforcement
  ε∞ is read to err by 0.001663, Z* by 0.002334 e
```

This build chooses its own k-points for the field. Its relative estimates, times the values, put the error of ε∞ at 0.00166 and that of the charges at 0.00233 e.

The principal values of the electronic permittivity ε∞ are 3.327, 3.809 and 5.726, with a mean of 4.288. Their square roots, 1.824, 1.952 and 2.393, are the refractive indices well below the gap and above the vibrations.

## Born charges

A Born charge Z*(αβ) is the dipole along α that appears for each Å that the atom moves along β, which is also the force along β in a field along α. The charges have to sum to zero over the cell. Our DFT code's raw ones missed that by 0.046 e, which it took off itself. The printed tensors come to the following in e, for one atom of each site:

| Site | Atoms | Mean | Principal values of the symmetric part |
| --- | --- | --- | --- |
| F1 | 2 | -1.173 | -1.96 -1.15 -0.41 |
| F3 | 2 | -1.685 | -2.97 -1.13 -0.96 |
| F5 | 2 | -1.205 | -1.85 -0.97 -0.80 |
| F7 | 2 | -1.328 | -1.63 -1.35 -1.00 |
| F9 | 2 | -1.322 | -1.80 -1.38 -0.79 |
| F11 | 2 | -1.486 | -2.01 -1.28 -1.17 |
| F13 | 2 | -1.133 | -1.95 -0.95 -0.50 |
| F15 | 2 | -1.720 | -2.77 -1.47 -0.93 |
| F17 | 2 | -1.147 | -1.95 -1.04 -0.45 |
| F19 | 2 | -1.692 | -2.62 -1.59 -0.87 |
| F21 | 2 | -1.280 | -1.73 -1.32 -0.79 |
| F23 | 2 | -1.559 | -1.99 -1.82 -0.88 |
| Ga1 | 1 | 3.300 | 2.40 3.20 4.30 |
| Ga2 | 1 | 3.101 | 1.93 3.11 4.26 |
| Ga3 | 1 | 3.129 | 2.44 3.29 3.65 |
| Ga4 | 1 | 3.904 | 3.63 3.96 4.12 |
| Rh1 | 2 | 1.235 | 0.16 1.63 1.92 |
| Rh3 | 2 | 1.196 | -0.22 1.84 1.97 |
| Tl1 | 2 | 1.853 | 1.63 1.91 2.03 |
| Tl3 | 2 | 1.908 | 1.50 2.05 2.17 |
| Tl4 | 2 | 1.958 | 1.32 1.73 2.82 |
| Tl5 | 2 | 1.863 | 1.49 1.90 2.19 |

The mean Born charges are -1.39 on F (nominally -1), +3.36 on Ga (nominally +1), +1.22 on Rh (nominally +3) and +1.90 on Tl (nominally +1). A Born charge differs from the ion's own charge because electrons shift along the bonds as their lengths change. The nominal charges are only those assumed for the formula, and needn't be the ions' own.

## The lattice's part

In a slow field the ions move too, along the modes that were calculated for the vibrations at Γ. A mode with the mass-weighted eigenvector e has the dipole p(α) = Σ Z*(αβ) e(β)/√m, summed over the atoms, and adds 4π(e²/4πε₀) p(α) p(β)/(V ω²) to the permittivity, where e²/4πε₀ = 14.400 eV Å.

For the mode that adds most, at 70 cm⁻¹ (Au), |p|² is 0.25925 e²/amu, ω² is 0.01808 eV/Å²/amu and V is 616.19 Å³. So it adds 4π × 14.400 × 0.25925/(616.19 × 0.01808) = 4.210 to the trace, or 1.403 to the mean. All the real modes that carry a dipole follow.

| cm⁻¹ | Symmetry | Dipole p (e/√amu) | Δε xx | yy | zz | yz | xz | xy | Mean |
| --- | --- | --- | --- | --- | --- | --- | --- | --- | --- |
| 24.3 | Au | -0.0206 -0.0628 0.1116 | 0.057 | 0.533 | 1.683 | -0.947 | -0.310 | 0.175 | 0.758 |
| 27.7 | Au | -0.0714 -0.0767 0.0623 | 0.529 | 0.611 | 0.403 | -0.496 | -0.462 | 0.568 | 0.514 |
| 34.0 | Au | -0.0269 -0.0341 0.0459 | 0.050 | 0.080 | 0.145 | -0.108 | -0.085 | 0.063 | 0.092 |
| 40.4 | Au | -0.0354 0.0920 0.0254 | 0.061 | 0.414 | 0.032 | 0.114 | -0.044 | -0.159 | 0.169 |
| 41.4 | Au | 0.0068 -0.0687 -0.0936 | 0.002 | 0.220 | 0.408 | 0.299 | -0.030 | -0.022 | 0.210 |
| 44.5 | Au | 0.1024 0.0503 -0.0783 | 0.423 | 0.102 | 0.247 | -0.159 | -0.323 | 0.208 | 0.257 |
| 52.5 | Au | -0.0594 0.1677 -0.2224 | 0.102 | 0.815 | 1.433 | -1.081 | 0.383 | -0.289 | 0.784 |
| 57.5 | Au | -0.0876 0.1506 -0.0255 | 0.186 | 0.548 | 0.016 | -0.093 | 0.054 | -0.319 | 0.250 |
| 60.1 | Au | -0.0271 -0.1316 -0.0030 | 0.016 | 0.383 | 0.000 | 0.009 | 0.002 | 0.079 | 0.133 |
| 70.1 | Au | -0.4702 0.1954 -0.0027 | 3.590 | 0.620 | 0.000 | -0.009 | 0.021 | -1.492 | 1.403 |
| 76.7 | Au | 0.0795 -0.1316 0.0278 | 0.086 | 0.235 | 0.011 | -0.050 | 0.030 | -0.142 | 0.110 |
| 81.7 | Au | -0.1160 -0.0608 -0.4031 | 0.161 | 0.044 | 1.945 | 0.294 | 0.560 | 0.084 | 0.717 |
| 91.2 | Au | -0.2338 -0.0594 0.1534 | 0.524 | 0.034 | 0.226 | -0.087 | -0.344 | 0.133 | 0.261 |
| 93.1 | Au | -0.0002 0.1413 0.2518 | 0.000 | 0.184 | 0.584 | 0.327 | 0.000 | 0.000 | 0.256 |
| 98.0 | Au | -0.1131 -0.1586 -0.1561 | 0.106 | 0.209 | 0.203 | 0.206 | 0.147 | 0.149 | 0.173 |
| 106.0 | Au | -0.2844 -0.3416 -0.0114 | 0.574 | 0.829 | 0.001 | 0.028 | 0.023 | 0.690 | 0.468 |
| 110.2 | Au | 0.2701 -0.0862 -0.0691 | 0.479 | 0.049 | 0.031 | 0.039 | -0.123 | -0.153 | 0.186 |
| 118.2 | Au | 0.3008 0.1575 -0.1788 | 0.517 | 0.142 | 0.183 | -0.161 | -0.307 | 0.271 | 0.281 |
| 124.7 | Au | -0.2855 -0.1104 -0.0173 | 0.419 | 0.063 | 0.002 | 0.010 | 0.025 | 0.162 | 0.161 |
| 127.5 | Au | -0.1743 0.0497 -0.0286 | 0.149 | 0.012 | 0.004 | -0.007 | 0.024 | -0.043 | 0.055 |
| 140.5 | Au | -0.1183 -0.2329 0.0874 | 0.057 | 0.220 | 0.031 | -0.082 | -0.042 | 0.112 | 0.102 |
| 155.4 | Au | -0.0140 -0.0757 0.0108 | 0.001 | 0.019 | 0.000 | -0.003 | -0.001 | 0.004 | 0.007 |
| 163.4 | Au | -0.0087 -0.1244 0.0449 | 0.000 | 0.046 | 0.006 | -0.017 | -0.001 | 0.003 | 0.018 |
| 166.2 | Au | 0.0620 -0.1390 -0.0206 | 0.011 | 0.056 | 0.001 | 0.008 | -0.004 | -0.025 | 0.023 |
| 174.2 | Au | -0.0426 -0.0501 0.1635 | 0.005 | 0.007 | 0.070 | -0.022 | -0.018 | 0.006 | 0.027 |
| 177.0 | Au | 0.0316 -0.0160 0.0302 | 0.003 | 0.001 | 0.002 | -0.001 | 0.002 | -0.001 | 0.002 |
| 187.0 | Au | -0.2616 -0.0801 -0.0121 | 0.156 | 0.015 | 0.000 | 0.002 | 0.007 | 0.048 | 0.057 |
| 191.5 | Au | -0.0791 -0.1461 0.0197 | 0.014 | 0.047 | 0.001 | -0.006 | -0.003 | 0.025 | 0.020 |
| 194.1 | Au | 0.0997 -0.1561 0.2568 | 0.021 | 0.052 | 0.140 | -0.085 | 0.054 | -0.033 | 0.071 |
| 202.8 | Au | -0.1922 0.0800 -0.0548 | 0.072 | 0.012 | 0.006 | -0.009 | 0.020 | -0.030 | 0.030 |
| 208.9 | Au | 0.1153 0.0165 -0.0745 | 0.024 | 0.000 | 0.010 | -0.002 | -0.016 | 0.003 | 0.012 |
| 210.5 | Au | -0.0313 0.0550 -0.1234 | 0.002 | 0.005 | 0.027 | -0.012 | 0.007 | -0.003 | 0.012 |
| 217.6 | Au | -0.3037 0.1070 -0.1415 | 0.156 | 0.019 | 0.034 | -0.026 | 0.072 | -0.055 | 0.070 |
| 224.5 | Au | -0.1273 0.3817 -0.0096 | 0.026 | 0.231 | 0.000 | -0.006 | 0.002 | -0.077 | 0.086 |
| 227.6 | Au | 0.4320 -0.2723 0.1806 | 0.288 | 0.114 | 0.050 | -0.076 | 0.120 | -0.181 | 0.151 |
| 233.4 | Au | -0.1044 0.1189 0.0629 | 0.016 | 0.021 | 0.006 | 0.011 | -0.010 | -0.018 | 0.014 |
| 246.6 | Au | -0.0540 -0.6404 0.3747 | 0.004 | 0.538 | 0.184 | -0.315 | -0.027 | 0.045 | 0.242 |
| 248.8 | Au | -0.1261 -0.0062 0.5455 | 0.021 | 0.000 | 0.384 | -0.004 | -0.089 | 0.001 | 0.135 |
| 258.4 | Au | -0.2671 -0.1902 0.7619 | 0.085 | 0.043 | 0.694 | -0.173 | -0.244 | 0.061 | 0.274 |
| 260.6 | Au | 0.2400 -0.0737 0.3771 | 0.068 | 0.006 | 0.167 | -0.033 | 0.106 | -0.021 | 0.080 |
| 264.5 | Au | 0.0860 -0.4539 -0.3237 | 0.008 | 0.235 | 0.120 | 0.168 | -0.032 | -0.045 | 0.121 |
| 268.4 | Au | 0.1169 0.0085 0.2778 | 0.015 | 0.000 | 0.086 | 0.003 | 0.036 | 0.001 | 0.034 |
| 275.8 | Au | -0.1284 0.4995 0.2699 | 0.017 | 0.262 | 0.076 | 0.142 | -0.036 | -0.067 | 0.119 |
| 283.8 | Au | 0.2711 0.1667 -0.0216 | 0.073 | 0.028 | 0.000 | -0.004 | -0.006 | 0.045 | 0.034 |
| 295.4 | Au | 0.4412 -0.0313 0.0351 | 0.178 | 0.001 | 0.001 | -0.001 | 0.014 | -0.013 | 0.060 |
| 304.6 | Au | -0.8916 -0.2302 0.1884 | 0.684 | 0.046 | 0.031 | -0.037 | -0.145 | 0.177 | 0.253 |
| 310.8 | Au | -0.2009 0.0247 0.1918 | 0.033 | 0.001 | 0.030 | 0.004 | -0.032 | -0.004 | 0.021 |
| 360.9 | Au | 0.1967 -0.3807 0.4442 | 0.024 | 0.089 | 0.121 | -0.104 | 0.054 | -0.046 | 0.078 |
| 367.9 | Au | -0.1648 -0.5224 0.0898 | 0.016 | 0.161 | 0.005 | -0.028 | -0.009 | 0.051 | 0.061 |
| 379.9 | Au | -0.3210 -0.2217 -0.2606 | 0.057 | 0.027 | 0.038 | 0.032 | 0.046 | 0.039 | 0.041 |
| 392.1 | Au | 0.0300 -0.0617 0.0796 | 0.000 | 0.002 | 0.003 | -0.003 | 0.001 | -0.001 | 0.002 |
| 399.7 | Au | -0.0389 -0.3073 0.1993 | 0.001 | 0.047 | 0.020 | -0.031 | -0.004 | 0.006 | 0.023 |
| 434.1 | Au | -0.4106 -0.4132 0.4296 | 0.071 | 0.072 | 0.078 | -0.075 | -0.075 | 0.072 | 0.074 |
| 466.4 | Au | -0.1397 -0.4170 0.0320 | 0.007 | 0.064 | 0.000 | -0.005 | -0.002 | 0.021 | 0.024 |
| 468.0 | Au | -0.0651 0.4598 0.9423 | 0.002 | 0.077 | 0.324 | 0.158 | -0.022 | -0.011 | 0.134 |
| 476.8 | Au | 0.0839 -0.7130 -0.4716 | 0.002 | 0.179 | 0.078 | 0.118 | -0.014 | -0.021 | 0.086 |
| 494.8 | Au | 0.5710 -0.3825 0.1535 | 0.106 | 0.048 | 0.008 | -0.019 | 0.029 | -0.071 | 0.054 |
| 502.4 | Au | 0.1816 0.1473 0.4459 | 0.010 | 0.007 | 0.063 | 0.021 | 0.026 | 0.008 | 0.027 |
| 512.9 | Au | -0.1011 0.2178 0.2485 | 0.003 | 0.014 | 0.019 | 0.016 | -0.008 | -0.007 | 0.012 |
| 515.7 | Au | -0.2423 -0.1154 -0.2826 | 0.018 | 0.004 | 0.024 | 0.010 | 0.021 | 0.008 | 0.015 |
| 537.5 | Au | -0.0973 -0.3619 0.0396 | 0.003 | 0.036 | 0.000 | -0.004 | -0.001 | 0.010 | 0.013 |
| 541.3 | Au | 0.7367 0.1585 0.0837 | 0.148 | 0.007 | 0.002 | 0.004 | 0.017 | 0.032 | 0.052 |
| 551.6 | Au | -0.0575 -0.2904 0.0576 | 0.001 | 0.022 | 0.001 | -0.004 | -0.001 | 0.004 | 0.008 |

With ε∞, the static permittivity is:

```
16.246   0.210  -0.998
 0.210  12.621  -2.604
-0.998  -2.604  14.040
```

Its principal values are 10.60, 15.23 and 17.08, with a mean of 14.30, of which the lattice gives 70%. It is the value at fixed cell shape, harmonic and at 0 K.

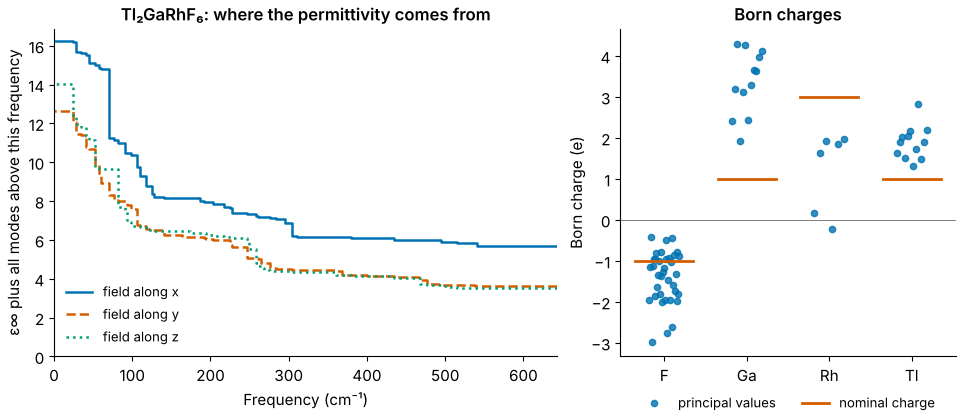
Left: the diagonal entries of the permittivity of polymorph S1 of Tl2GaRhF6, as ε∞ plus what each real polar mode adds, summed from the highest mode down, so that they reach the static values at zero frequency. Right: the three principal values of the Born charge of each site, by element.

## Longitudinal modes

A long longitudinal wave of polarisation carries its own field, which stiffens it. For a wave along the unit vector q, the dynamical matrix gains 4π(e²/4πε₀) (q·p)(q·p)′/(V q·ε∞·q) between any two polar modes. The table has the polar modes' frequencies in cm⁻¹, in order, without that field and for waves along each axis. A row needn't be one mode throughout, since the field mixes them.

| No field | q along x | q along y | q along z |
| --- | --- | --- | --- |
| 24.3 | 24.3 | 24.7 | 25.6 |
| 27.7 | 28.2 | 28.4 | 28.3 |
| 34.0 | 34.1 | 34.1 | 34.2 |
| 40.4 | 40.5 | 40.8 | 40.4 |
| 41.4 | 41.4 | 41.9 | 42.0 |
| 44.5 | 45.0 | 44.7 | 44.9 |
| 52.5 | 52.6 | 53.8 | 55.9 |
| 57.5 | 57.7 | 58.5 | 57.6 |
| 60.1 | 60.1 | 61.9 | 60.1 |
| 70.1 | 76.1 | 72.5 | 70.1 |
| 76.7 | 78.4 | 78.2 | 76.7 |
| 81.7 | 82.7 | 82.0 | 87.1 |
| 91.2 | 93.1 | 91.3 | 91.7 |
| 93.1 | 93.4 | 93.9 | 96.7 |
| 98.0 | 98.5 | 99.0 | 104.6 |
| 106.0 | 107.6 | 109.8 | 106.1 |
| 110.2 | 113.0 | 113.0 | 110.8 |
| 118.2 | 121.0 | 120.3 | 121.1 |
| 124.7 | 126.7 | 125.7 | 124.7 |
| 127.5 | 134.4 | 127.7 | 127.5 |
| 140.5 | 141.9 | 143.5 | 140.9 |
| 155.4 | 155.4 | 155.6 | 155.4 |
| 163.4 | 163.4 | 163.9 | 163.4 |
| 166.2 | 166.3 | 167.2 | 166.2 |
| 174.2 | 174.3 | 174.3 | 175.0 |
| 177.0 | 177.0 | 177.0 | 177.0 |
| 187.0 | 188.6 | 187.2 | 187.0 |
| 191.5 | 191.7 | 191.9 | 191.5 |
| 194.1 | 194.4 | 194.9 | 195.8 |
| 202.8 | 203.6 | 203.0 | 202.9 |
| 208.9 | 209.1 | 208.9 | 209.0 |
| 210.5 | 210.5 | 210.6 | 210.8 |
| 217.6 | 219.1 | 217.8 | 218.0 |
| 224.5 | 224.7 | 226.0 | 224.5 |
| 227.6 | 231.9 | 229.9 | 228.0 |
| 233.4 | 234.3 | 233.8 | 233.5 |
| 246.6 | 246.7 | 248.8 | 247.2 |
| 248.8 | 249.1 | 253.9 | 251.5 |
| 258.4 | 259.1 | 259.2 | 260.1 |
| 260.6 | 262.1 | 260.7 | 263.8 |
| 264.5 | 264.8 | 268.4 | 267.6 |
| 268.4 | 268.7 | 269.4 | 274.6 |
| 275.8 | 276.1 | 282.9 | 283.8 |
| 283.8 | 284.7 | 293.4 | 295.1 |
| 295.4 | 296.9 | 295.6 | 297.4 |
| 304.6 | 310.5 | 308.6 | 307.2 |
| 310.8 | 329.2 | 310.9 | 315.9 |
| 360.9 | 361.9 | 362.6 | 366.2 |
| 367.9 | 368.6 | 375.4 | 368.7 |
| 379.9 | 382.7 | 383.0 | 382.5 |
| 392.1 | 392.1 | 392.2 | 392.3 |
| 399.7 | 399.7 | 402.9 | 400.9 |
| 434.1 | 437.2 | 437.6 | 437.3 |
| 466.4 | 466.7 | 467.0 | 466.4 |
| 468.0 | 468.1 | 470.8 | 474.6 |
| 476.8 | 476.9 | 489.1 | 491.0 |
| 494.8 | 498.9 | 501.1 | 495.9 |
| 502.4 | 503.3 | 506.7 | 509.4 |
| 512.9 | 513.1 | 514.9 | 514.3 |
| 515.7 | 516.7 | 518.4 | 532.5 |
| 537.5 | 537.6 | 540.3 | 537.8 |
| 541.3 | 550.7 | 544.3 | 542.3 |
| 551.6 | 552.3 | 557.8 | 551.9 |

The Lyddane–Sachs–Teller relation checks the bookkeeping: the product of the squared frequencies with the field, over that without it, has to equal ε(0)/ε∞ along q. Along x the product is 2.847, and 16.246/5.707 = 2.847. Along y the product is 3.492, and 12.621/3.614 = 3.492. Along z the product is 3.964, and 14.040/3.542 = 3.964.

Over all directions the highest polar vibration reaches 561 cm⁻¹, against 552 without the field.

## Error bars

The mean of ε∞ is 4.29 ± 0.01. Worked out again, it changes by 0.002 with ε∞ raised by the program's estimate of its error.

The mean static permittivity is 14.30 ± 0.04. Worked out again, it changes by 0.029 with every frequency raised by 0.06%, as the tests moved the first frozen mode, with its noise added in quadrature; by 0.012 with the Born charges raised by the program's estimate of their error; by 0.002 with ε∞ raised by the program's estimate of its error. In quadrature those give 0.031.

The error bars are numerical, and rounded up. They leave out the functional's own error, which is usually the larger, and all effects of temperature.

```
Our DFT code, r²SCAN, ε∞ and the Born charges: 40 atoms (P-1 at rest), 5×3×3 k-points, 500 eV, 7 s on one NVIDIA H100 GPU
```

## Limits

The static value is harmonic, at 0 K and fixed cell shape, and leaves out any conduction by ions or electrons. The gap in r²SCAN is 0.98 eV. Such functionals usually make gaps too narrow, which makes ε∞ too high.
